# The search for the structures of Ba3Sr2PbSe6O18

The nominal charges in Ba3Sr2PbSe6O18 are Ba +2, Sr +2, Pb +2, Se +4 and O -2. A search relaxed 29548 starts, in cells of up to 60 atoms, and found 3152 distinct states, numbered from the lowest. These energies come from a learned interatomic potential, not from DFT, and are for static structures at zero pressure. They are in meV per atom above the lowest state. A structure is given by its space group, its conventional cell in Å and degrees, and one atom of each site, with its Wyckoff position and fractional coordinates. Wave vectors and meshes refer to the primitive cell that was calculated, which isn't always the one printed. An atom's neighbours are those within 1.2 times the distance of its nearest, with each distance scaled by the two atoms' covalent radii, and any within the sum of those radii.

## The course of the search

Of the states, 1264 lie within 5 meV/atom of the lowest, 1302 within 10, 1397 within 25, 1622 within 50 and 2840 within 100. After the first search, 3 more lineages each began from starts of their own, and then all were merged. Before the merger the first search ended at +0.7 meV/atom, and the others at +0.3, +0.5 and +0.4. No start reached the lowest state directly: it came from changing or reordering another. Within 50 meV/atom of it, starts reached 1613 states, 1165 of them only once and 138 twice. By the Chao1 estimate about 4878 more in that range were missed.

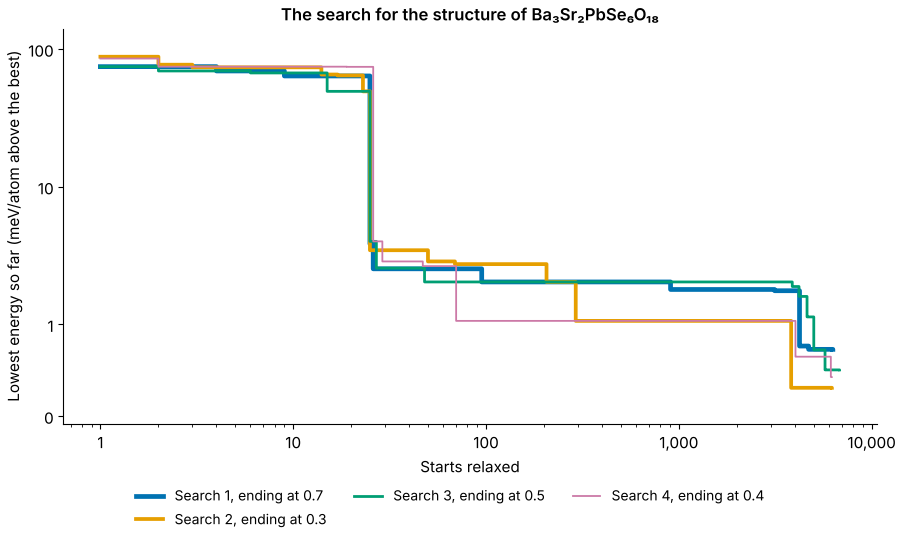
The lowest energy against the number of starts in 4 independent searches, which ended at 0.7, 0.3, 0.5 and 0.4 meV/atom above the lowest state. They were then merged, and 3,960 more starts, not shown, lowered it by 0.3 meV/atom. The energy axis is linear up to 1 meV/atom and logarithmic above.

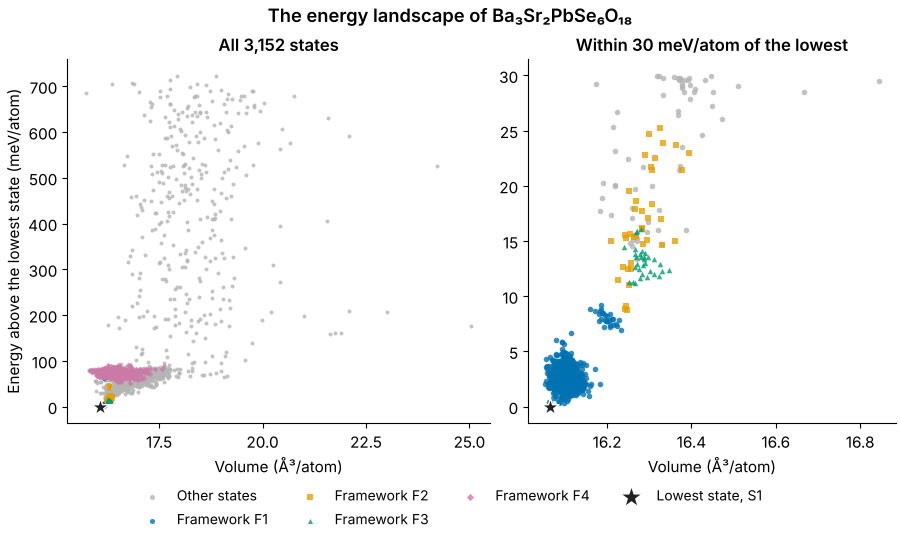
The energy and volume of the 3,152 states that the search relaxed fully, of which 1,431 lie within 30 meV/atom of the lowest. The lowest, S1, has space group P1 and 16.06 Å³/atom. Only the lower starts were followed to the end, so high states are under-counted. A framework's colour marks any state that loosely matches its geometry, in a cell of any size.

## The low-lying structures

S1, with 60 atoms in the cell that was calculated:
P1; a 8.660, b 10.656, c 11.073, α 107.0, β 92.4, γ 98.1
Ba 0.334 0.627 0.955
Ba 0.497 0.039 0.208
Ba 0.665 0.294 0.623
Ba 0.828 0.706 0.875
Ba 0.001 0.962 0.290
Ba 0.162 0.371 0.541
Sr 0.322 0.704 0.375
Sr 0.502 0.968 0.794
Sr 0.659 0.368 0.039
Sr 0.837 0.630 0.457
Pb 0.179 0.307 0.125
Pb 0.981 0.028 0.708
Se 0.010 0.609 0.151
Se 0.655 0.714 0.188
Se 0.180 0.948 0.975
Se 0.486 0.391 0.347
Se 0.340 0.277 0.819
Se 0.984 0.384 0.854
Se 0.509 0.615 0.639
Se 0.821 0.058 0.014
Se 0.675 0.943 0.484
Se 0.324 0.047 0.519
Se 0.841 0.284 0.310
Se 0.151 0.725 0.681
O 0.317 0.453 0.349
O 0.352 0.889 0.971
O 0.632 0.602 0.268
O 0.867 0.394 0.228
O 0.192 0.047 0.126
O 0.482 0.771 0.198
O 0.023 0.704 0.304
O 0.475 0.296 0.194
O 0.639 0.615 0.036
O 0.780 0.941 0.089
O 0.182 0.549 0.148
O 0.050 0.725 0.074
O 0.651 0.119 0.017
O 0.682 0.558 0.637
O 0.952 0.274 0.937
O 0.215 0.054 0.889
O 0.522 0.720 0.789
O 0.812 0.443 0.862
O 0.358 0.373 0.973
O 0.805 0.961 0.860
O 0.970 0.286 0.702
O 0.110 0.610 0.758
O 0.510 0.215 0.813
O 0.380 0.394 0.744
O 0.979 0.784 0.682
O 0.012 0.225 0.305
O 0.303 0.932 0.597
O 0.540 0.719 0.551
O 0.855 0.385 0.461
O 0.152 0.105 0.528
O 0.689 0.035 0.638
O 0.140 0.628 0.528
O 0.306 0.948 0.367
O 0.443 0.274 0.423
O 0.844 0.880 0.479
O 0.716 0.061 0.410
Ba has 9 O at 2.72–3.05 Å; Sr has 8 or 9 O at 2.58–3.06 Å; Pb has 7 O at 2.51–2.79 Å; Se has 3 O at 1.68–1.70 Å.
Volume 16.06 Å³/atom. Energy 0.0 meV/atom.
By those neighbours, the Ba polyhedra share corners and edges with one another and form sheets; the Sr polyhedra share corners and edges with one another and form sheets; no two Pb share an anion; no two Se share an anion. All the bonds between cations and anions together form a three-dimensional network.

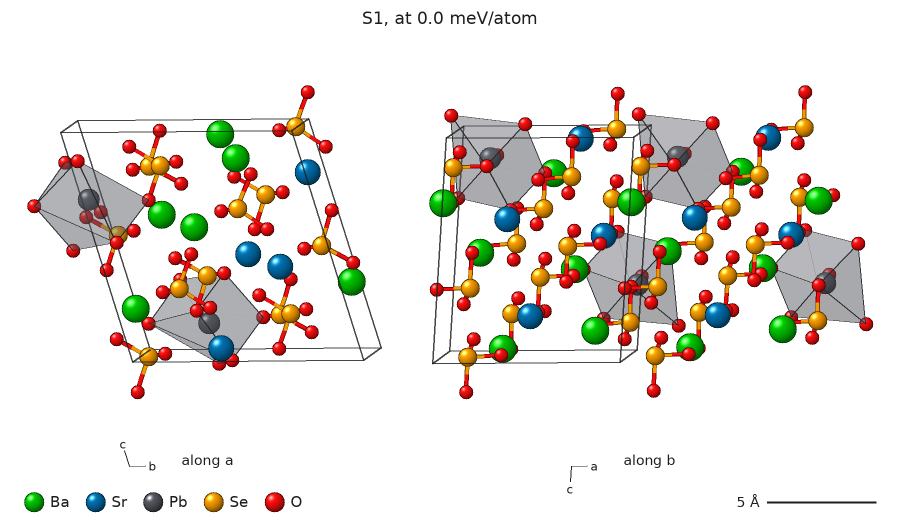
S1, at 0.0 meV/atom, seen along a (left) and along b (right), with its conventional cell outlined. Polyhedra are drawn round Pb, and the bonds of Ba and Sr are left out.

S2, with 60 atoms in the cell that was calculated:
P1; a 8.667, b 10.651, c 11.069, α 106.9, β 92.4, γ 98.1
Ba 0.333 0.628 0.956
Ba 0.497 0.039 0.208
Ba 0.668 0.295 0.623
Ba 0.828 0.705 0.875
Ba 0.999 0.961 0.290
Ba 0.163 0.372 0.541
Sr 0.173 0.301 0.126
Sr 0.320 0.703 0.375
Sr 0.656 0.371 0.041
Sr 0.837 0.632 0.459
Pb 0.506 0.975 0.792
Pb 0.986 0.029 0.709
Se 0.009 0.611 0.152
Se 0.656 0.714 0.188
Se 0.176 0.950 0.978
Se 0.485 0.390 0.347
Se 0.341 0.276 0.817
Se 0.987 0.384 0.856
Se 0.511 0.614 0.639
Se 0.821 0.059 0.014
Se 0.673 0.943 0.485
Se 0.322 0.048 0.517
Se 0.843 0.283 0.307
Se 0.152 0.726 0.682
O 0.315 0.452 0.349
O 0.347 0.891 0.976
O 0.636 0.599 0.265
O 0.871 0.389 0.221
O 0.188 0.054 0.127
O 0.483 0.771 0.200
O 0.023 0.705 0.305
O 0.473 0.295 0.194
O 0.637 0.617 0.035
O 0.777 0.942 0.089
O 0.179 0.550 0.147
O 0.049 0.729 0.077
O 0.651 0.121 0.015
O 0.684 0.557 0.636
O 0.964 0.273 0.938
O 0.209 0.059 0.893
O 0.523 0.715 0.790
O 0.813 0.440 0.866
O 0.356 0.371 0.970
O 0.809 0.962 0.861
O 0.972 0.287 0.703
O 0.110 0.611 0.759
O 0.513 0.215 0.813
O 0.383 0.392 0.741
O 0.980 0.786 0.683
O 0.016 0.226 0.302
O 0.295 0.933 0.595
O 0.541 0.718 0.550
O 0.856 0.386 0.457
O 0.151 0.107 0.525
O 0.691 0.038 0.640
O 0.140 0.629 0.530
O 0.306 0.949 0.365
O 0.445 0.274 0.423
O 0.842 0.880 0.479
O 0.715 0.061 0.411
Ba has 9 O at 2.73–3.05 Å; Sr has 8 O at 2.58–3.03 Å; Pb has 7 or 8 O at 2.50–2.99 Å (uncounted ones from 3.09); Se has 3 O at 1.68–1.70 Å.
Volume 16.07 Å³/atom. Energy +0.1 meV/atom.
By those neighbours, the Ba polyhedra share corners and edges with one another and form sheets; the Sr polyhedra share corners and edges with one another and form chains; the Pb polyhedra share corners and edges with one another and form chains; no two Se share an anion. All the bonds between cations and anions together form a three-dimensional network.

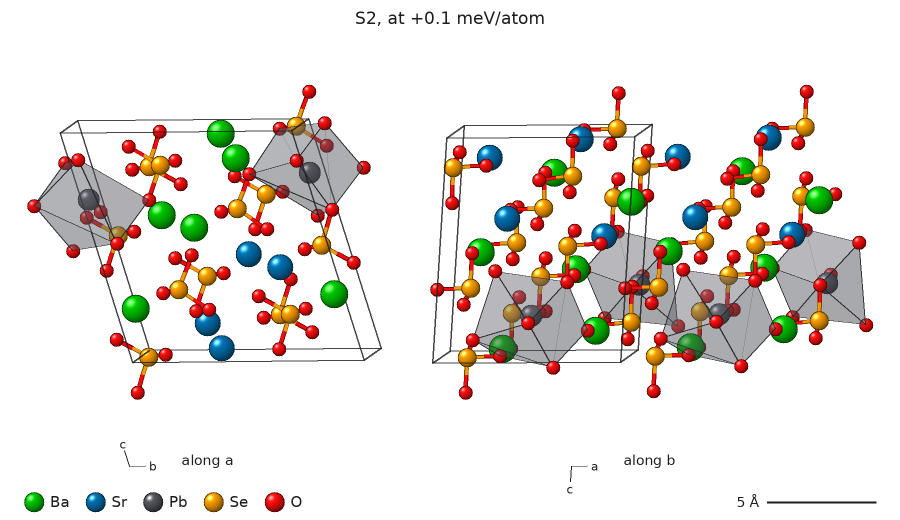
S2, at +0.1 meV/atom, seen along a (left) and along b (right), with its conventional cell outlined. Polyhedra are drawn round Pb, and the bonds of Ba and Sr are left out.

S3, with 60 atoms in the cell that was calculated:
P-1; a 5.541, b 9.600, c 18.199, α 86.2, β 89.8, γ 90.0
Ba 2i 0.251 0.018 0.157
Ba 2i 0.751 0.320 0.014
Ba 2i 0.251 0.018 0.653
Sr 2i 0.258 0.348 0.822
Sr 2i 0.759 0.649 0.674
Pb 2i 0.739 0.322 0.504
Se 2i 0.750 0.921 0.044
Se 2i 0.741 0.265 0.706
Se 2i 0.248 0.414 0.129
Se 2i 0.242 0.733 0.788
Se 2i 0.755 0.916 0.540
Se 2i 0.256 0.414 0.623
O 2i 0.486 0.815 0.749
O 2i 0.754 0.724 0.924
O 2i 0.512 0.169 0.746
O 2i 0.017 0.170 0.919
O 2i 0.485 0.172 0.919
O 2i 0.746 0.064 0.094
O 2i 0.513 0.494 0.906
O 2i 0.013 0.509 0.094
O 2i 0.986 0.185 0.745
O 2i 0.220 0.587 0.742
O 2i 0.718 0.412 0.751
O 2i 0.012 0.829 0.750
O 2i 0.729 0.725 0.429
O 2i 0.012 0.180 0.423
O 2i 0.484 0.177 0.424
O 2i 0.756 0.054 0.592
O 2i 0.516 0.483 0.414
O 2i 0.017 0.506 0.587
Ba has 9 O at 2.72–3.05 Å; Sr has 8 O at 2.58–2.90 Å; Pb has 8 O at 2.50–2.95 Å; Se has 3 O at 1.68–1.71 Å.
Volume 16.10 Å³/atom. Energy +0.3 meV/atom.
By those neighbours, the Ba polyhedra share corners and edges with one another and form sheets; the Sr polyhedra share corners with one another and form chains; the Pb polyhedra share edges with one another and form chains; no two Se share an anion. All the bonds between cations and anions together form a three-dimensional network.

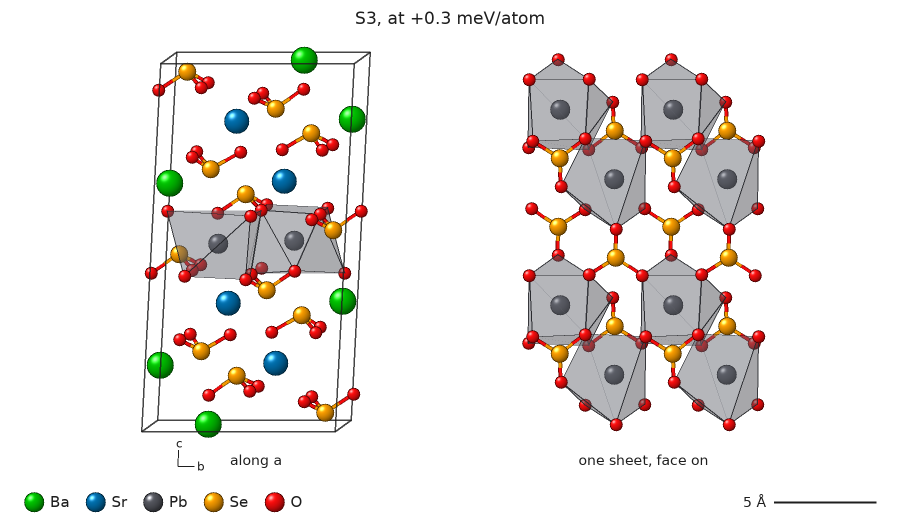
S3, at +0.3 meV/atom, seen along a (left) and as one sheet, face on (right), with its conventional cell outlined. Polyhedra are drawn round Pb, and the bonds of Ba and Sr are left out.

S4, with 60 atoms in the cell that was calculated:
P1; a 8.666, b 10.651, c 11.068, α 106.9, β 92.4, γ 98.1
Ba 0.331 0.626 0.956
Ba 0.496 0.039 0.209
Ba 0.666 0.294 0.624
Ba 0.827 0.704 0.875
Ba 0.000 0.961 0.289
Ba 0.162 0.370 0.541
Sr 0.172 0.300 0.127
Sr 0.323 0.701 0.374
Sr 0.501 0.966 0.793
Sr 0.653 0.368 0.041
Pb 0.841 0.636 0.457
Pb 0.983 0.031 0.709
Se 0.007 0.610 0.153
Se 0.652 0.713 0.186
Se 0.177 0.948 0.975
Se 0.486 0.389 0.348
Se 0.341 0.276 0.818
Se 0.987 0.382 0.856
Se 0.507 0.616 0.642
Se 0.819 0.056 0.013
Se 0.674 0.941 0.483
Se 0.322 0.046 0.520
Se 0.843 0.280 0.307
Se 0.151 0.725 0.682
O 0.315 0.451 0.351
O 0.349 0.890 0.972
O 0.626 0.599 0.265
O 0.871 0.387 0.221
O 0.189 0.052 0.125
O 0.480 0.772 0.197
O 0.023 0.706 0.307
O 0.472 0.294 0.196
O 0.636 0.615 0.034
O 0.778 0.939 0.089
O 0.177 0.548 0.148
O 0.047 0.727 0.077
O 0.649 0.117 0.016
O 0.679 0.557 0.641
O 0.964 0.270 0.937
O 0.211 0.054 0.889
O 0.519 0.720 0.792
O 0.814 0.439 0.867
O 0.355 0.370 0.971
O 0.805 0.960 0.860
O 0.970 0.286 0.704
O 0.108 0.609 0.758
O 0.511 0.215 0.813
O 0.381 0.394 0.743
O 0.979 0.785 0.682
O 0.016 0.223 0.301
O 0.300 0.933 0.599
O 0.536 0.722 0.556
O 0.856 0.380 0.458
O 0.150 0.104 0.527
O 0.688 0.034 0.637
O 0.141 0.629 0.529
O 0.306 0.947 0.367
O 0.444 0.273 0.424
O 0.845 0.878 0.479
O 0.716 0.057 0.409
Ba has 9 O at 2.74–3.06 Å; Sr has 8 O at 2.58–3.02 Å; Pb has 7 O at 2.52–2.77 Å; Se has 3 O at 1.68–1.70 Å.
Volume 16.07 Å³/atom. Energy +0.3 meV/atom.
By those neighbours, the Ba polyhedra share corners and edges with one another and form sheets; the Sr polyhedra share corners and edges with one another and form sheets; the Pb polyhedra share edges with one another and form isolated groups; no two Se share an anion. All the bonds between cations and anions together form a three-dimensional network.

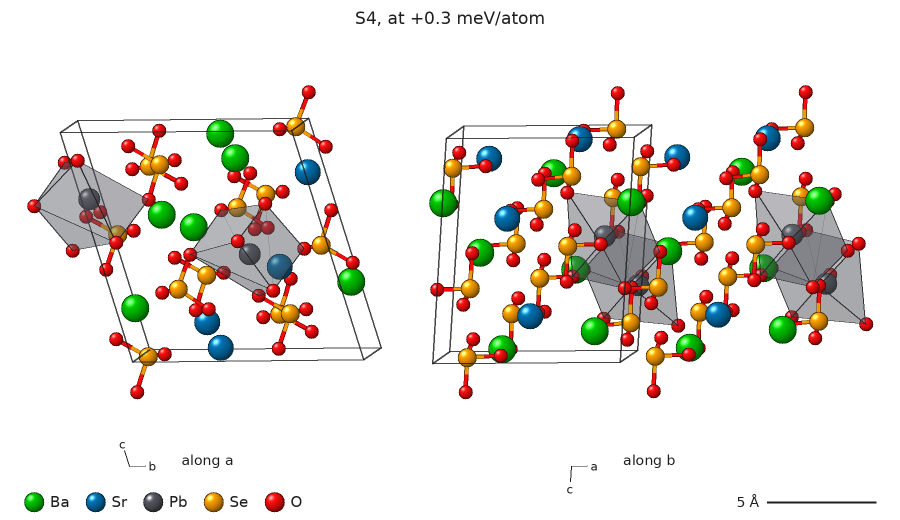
S4, at +0.3 meV/atom, seen along a (left) and along b (right), with its conventional cell outlined. Polyhedra are drawn round Pb, and the bonds of Ba and Sr are left out.

S5, with 60 atoms in the cell that was calculated:
P21; a 9.603, b 5.536, c 18.196, α 90.0, β 93.9, γ 90.0
Ba 2a 0.482 0.748 0.657
Ba 2a 0.180 0.251 0.514
Ba 2a 0.482 0.748 0.153
Sr 2a 0.152 0.755 0.322
Sr 2a 0.851 0.253 0.174
Pb 2a 0.177 0.252 0.004
Se 2a 0.579 0.251 0.544
Se 2a 0.235 0.242 0.206
Se 2a 0.086 0.752 0.629
Se 2a 0.767 0.742 0.288
Se 2a 0.585 0.250 0.040
Se 2a 0.086 0.749 0.123
O 2a 0.683 0.984 0.249
O 2a 0.776 0.253 0.424
O 2a 0.329 0.010 0.246
O 2a 0.329 0.516 0.419
O 2a 0.672 0.484 0.581
O 2a 0.436 0.252 0.594
O 2a 0.006 0.013 0.406
O 2a 0.318 0.484 0.246
O 2a 0.913 0.726 0.242
O 2a 0.991 0.987 0.594
O 2a 0.088 0.224 0.251
O 2a 0.672 0.510 0.249
O 2a 0.775 0.250 0.929
O 2a 0.322 0.513 0.924
O 2a 0.679 0.486 0.077
O 2a 0.446 0.250 0.093
O 2a 0.010 0.014 0.914
O 2a 0.987 0.980 0.086
Ba has 9 O at 2.73–3.04 Å; Sr has 8 O at 2.58–2.95 Å; Pb has 7 O at 2.53–2.95 Å (uncounted ones from 3.04); Se has 3 O at 1.68–1.70 Å.
Volume 16.09 Å³/atom. Energy +0.4 meV/atom.
By those neighbours, the Ba polyhedra share corners and edges with one another and form sheets; the Sr polyhedra share corners with one another and form chains; the Pb polyhedra share edges with one another and form chains; no two Se share an anion. All the bonds between cations and anions together form a three-dimensional network.

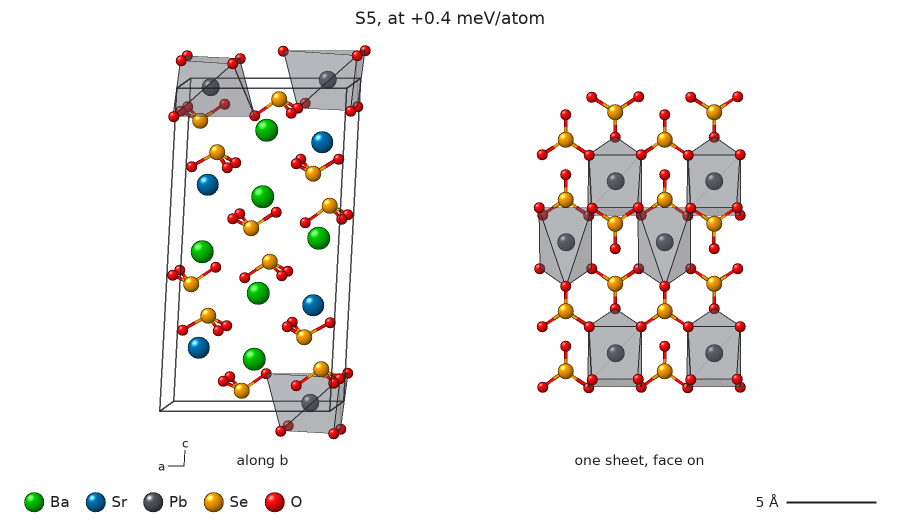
S5, at +0.4 meV/atom, seen along b (left) and as one sheet, face on (right), with its conventional cell outlined. Polyhedra are drawn round Pb, and the bonds of Ba and Sr are left out.

S6, with 60 atoms in the cell that was calculated:
P1; a 8.658, b 10.653, c 11.073, α 106.9, β 92.4, γ 98.1
Ba 0.332 0.628 0.957
Ba 0.496 0.039 0.209
Ba 0.667 0.295 0.624
Ba 0.828 0.705 0.875
Ba 0.000 0.961 0.290
Ba 0.163 0.372 0.542
Sr 0.169 0.302 0.127
Sr 0.321 0.703 0.374
Sr 0.500 0.966 0.792
Sr 0.838 0.632 0.458
Pb 0.649 0.363 0.039
Pb 0.982 0.030 0.707
Se 0.008 0.611 0.151
Se 0.653 0.717 0.189
Se 0.178 0.950 0.975
Se 0.486 0.391 0.347
Se 0.340 0.276 0.817
Se 0.988 0.383 0.854
Se 0.508 0.617 0.641
Se 0.818 0.059 0.014
Se 0.674 0.944 0.484
Se 0.322 0.047 0.519
Se 0.844 0.284 0.310
Se 0.151 0.725 0.681
O 0.316 0.453 0.350
O 0.350 0.891 0.973
O 0.629 0.607 0.272
O 0.877 0.393 0.227
O 0.188 0.054 0.124
O 0.480 0.774 0.199
O 0.022 0.706 0.304
O 0.471 0.294 0.193
O 0.636 0.619 0.037
O 0.778 0.944 0.091
O 0.179 0.550 0.147
O 0.049 0.729 0.076
O 0.646 0.118 0.016
O 0.681 0.559 0.636
O 0.964 0.272 0.936
O 0.214 0.055 0.887
O 0.522 0.720 0.791
O 0.815 0.441 0.862
O 0.355 0.370 0.971
O 0.804 0.961 0.861
O 0.972 0.285 0.702
O 0.110 0.610 0.758
O 0.510 0.214 0.812
O 0.383 0.395 0.743
O 0.978 0.784 0.682
O 0.016 0.225 0.305
O 0.300 0.933 0.597
O 0.537 0.723 0.554
O 0.856 0.385 0.460
O 0.150 0.106 0.528
O 0.688 0.037 0.638
O 0.139 0.629 0.529
O 0.305 0.949 0.367
O 0.446 0.275 0.423
O 0.844 0.881 0.480
O 0.716 0.062 0.410
Ba has 9 O at 2.73–3.04 Å; Sr has 8 O at 2.58–3.04 Å (uncounted ones from 3.11); Pb has 7 O at 2.54–2.75 Å; Se has 3 O at 1.68–1.70 Å.
Volume 16.06 Å³/atom. Energy +0.4 meV/atom.
By those neighbours, the Ba polyhedra share corners and edges with one another and form sheets; the Sr polyhedra share corners and edges with one another and form chains; no two Pb share an anion; no two Se share an anion. All the bonds between cations and anions together form a three-dimensional network.

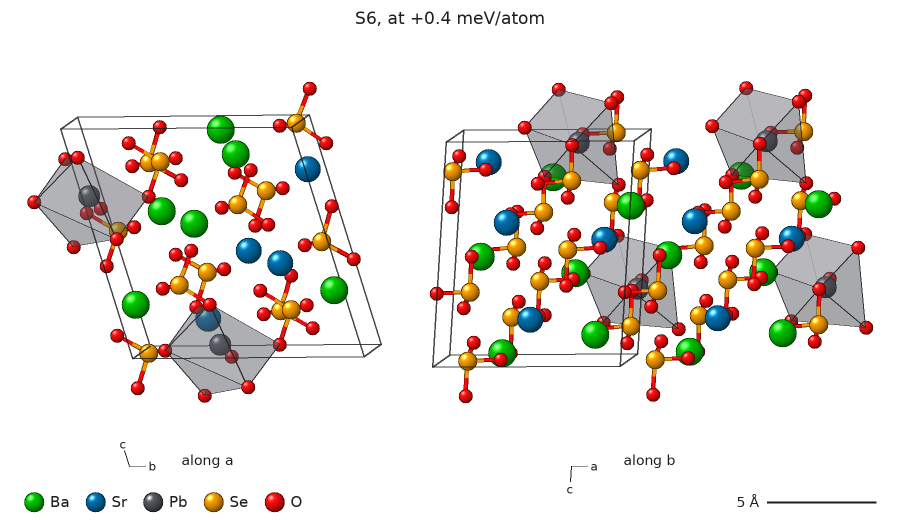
S6, at +0.4 meV/atom, seen along a (left) and along b (right), with its conventional cell outlined. Polyhedra are drawn round Pb, and the bonds of Ba and Sr are left out.

S7, with 60 atoms in the cell that was calculated:
P1; a 5.538, b 9.596, c 18.205, α 86.2, β 89.9, γ 90.0
Ba 0.749 0.984 0.845
Ba 0.249 0.683 0.987
Ba 0.250 0.019 0.656
Ba 0.748 0.985 0.347
Ba 0.247 0.349 0.320
Ba 0.747 0.649 0.178
Sr 0.253 0.014 0.157
Sr 0.257 0.348 0.824
Sr 0.755 0.318 0.007
Sr 0.757 0.650 0.676
Pb 0.742 0.323 0.507
Pb 0.256 0.679 0.499
Se 0.742 0.932 0.042
Se 0.252 0.082 0.958
Se 0.743 0.266 0.708
Se 0.241 0.400 0.122
Se 0.753 0.585 0.873
Se 0.243 0.735 0.790
Se 0.753 0.917 0.543
Se 0.246 0.082 0.463
Se 0.750 0.253 0.206
Se 0.254 0.415 0.625
Se 0.746 0.588 0.380
Se 0.249 0.746 0.291
O 0.486 0.817 0.752
O 0.755 0.724 0.926
O 0.512 0.171 0.748
O 0.015 0.174 0.922
O 0.984 0.849 0.081
O 0.223 0.253 0.077
O 0.485 0.178 0.923
O 0.724 0.079 0.087
O 0.515 0.492 0.909
O 0.010 0.495 0.084
O 0.986 0.184 0.748
O 0.224 0.588 0.745
O 0.484 0.483 0.084
O 0.724 0.413 0.753
O 0.509 0.837 0.080
O 0.012 0.829 0.752
O 0.985 0.488 0.909
O 0.256 0.942 0.906
O 0.481 0.839 0.253
O 0.737 0.731 0.428
O 0.510 0.162 0.241
O 0.010 0.177 0.427
O 0.987 0.821 0.579
O 0.266 0.276 0.574
O 0.486 0.175 0.427
O 0.754 0.056 0.595
O 0.516 0.490 0.418
O 0.017 0.508 0.589
O 0.985 0.159 0.241
O 0.251 0.603 0.241
O 0.484 0.516 0.589
O 0.751 0.392 0.259
O 0.516 0.824 0.579
O 0.014 0.837 0.254
O 0.982 0.496 0.417
O 0.246 0.945 0.410
Ba has 9 O at 2.72–3.05 Å; Sr has 8 O at 2.58–2.95 Å; Pb has 8 O at 2.53–2.98 Å; Se has 3 O at 1.68–1.70 Å.
Volume 16.09 Å³/atom. Energy +0.4 meV/atom.
By those neighbours, the Ba polyhedra share corners and edges with one another and form sheets; the Sr polyhedra share corners and edges with one another and form chains; the Pb polyhedra share edges with one another and form chains; no two Se share an anion. All the bonds between cations and anions together form a three-dimensional network.

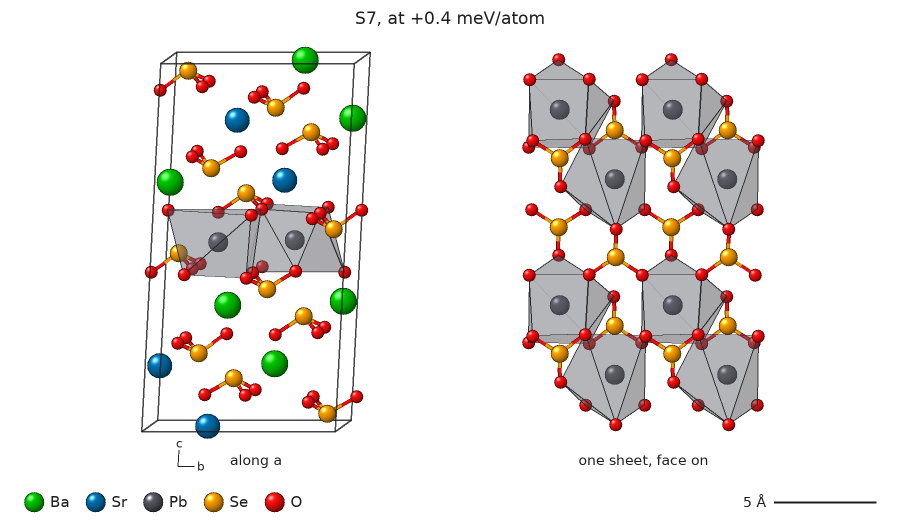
S7, at +0.4 meV/atom, seen along a (left) and as one sheet, face on (right), with its conventional cell outlined. Polyhedra are drawn round Pb, and the bonds of Ba and Sr are left out.

S8, with 60 atoms in the cell that was calculated:
P-1; a 8.676, b 8.849, c 13.641, α 106.9, β 103.0, γ 93.7
Ba 2i 0.978 0.274 0.868
Ba 2i 0.479 0.768 0.038
Ba 2i 0.022 0.734 0.792
Sr 2i 0.478 0.776 0.703
Sr 2i 0.481 0.780 0.377
Pb 2i 0.959 0.281 0.541
Se 2i 0.703 0.553 0.867
Se 2i 0.207 0.045 0.041
Se 2i 0.294 0.454 0.787
Se 2i 0.214 0.046 0.699
Se 2i 0.206 0.041 0.375
Se 2i 0.697 0.542 0.535
O 2i 0.097 0.419 0.082
O 2i 0.660 0.351 0.827
O 2i 0.311 0.438 0.909
O 2i 0.092 0.423 0.738
O 2i 0.172 0.844 0.008
O 2i 0.407 0.083 0.093
O 2i 0.334 0.654 0.815
O 2i 0.809 0.931 0.080
O 2i 0.689 0.594 0.752
O 2i 0.179 0.845 0.666
O 2i 0.415 0.078 0.749
O 2i 0.820 0.947 0.749
O 2i 0.592 0.917 0.579
O 2i 0.180 0.840 0.350
O 2i 0.801 0.920 0.418
O 2i 0.668 0.341 0.511
O 2i 0.900 0.574 0.575
O 2i 0.347 0.447 0.589
Ba has 9 O at 2.74–3.04 Å; Sr has 8 or 9 O at 2.59–3.08 Å; Pb has 7 O at 2.53–2.89 Å; Se has 3 O at 1.68–1.70 Å.
Volume 16.11 Å³/atom. Energy +0.5 meV/atom.
By those neighbours, the Ba polyhedra share corners and edges with one another and form sheets; the Sr polyhedra share corners and edges with one another and form chains; the Pb polyhedra share edges with one another and form isolated groups; no two Se share an anion. All the bonds between cations and anions together form a three-dimensional network.

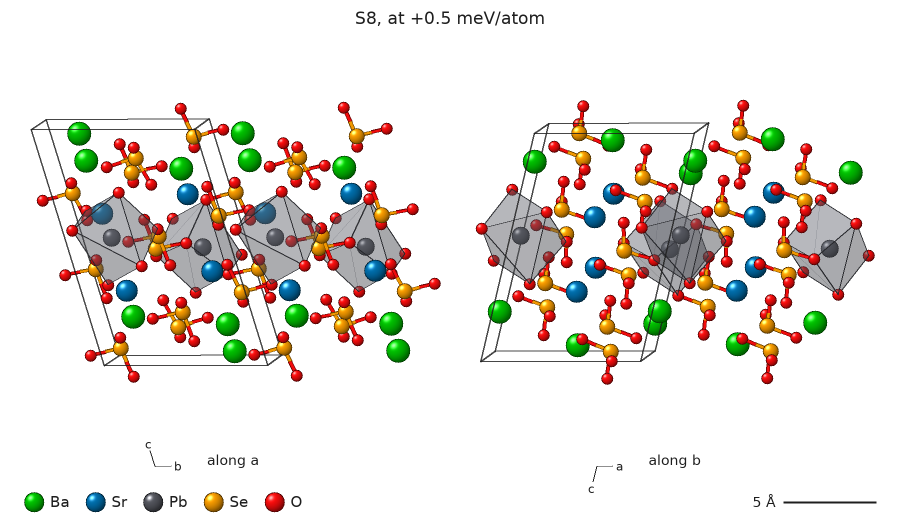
S8, at +0.5 meV/atom, seen along a (left) and along b (right), with its conventional cell outlined. Polyhedra are drawn round Pb, and the bonds of Ba and Sr are left out.

S9, with 60 atoms in the cell that was calculated:
P-1; a 7.181, b 11.068, c 13.350, α 111.3, β 100.8, γ 91.2
Ba 2i 0.607 0.136 0.170
Ba 2i 0.389 0.860 0.326
Ba 2i 0.955 0.801 0.506
Sr 2i 0.714 0.529 0.162
Sr 2i 0.273 0.466 0.328
Pb 2i 0.036 0.204 0.005
Se 2i 0.808 0.441 0.386
Se 2i 0.526 0.233 0.943
Se 2i 0.487 0.767 0.560
Se 2i 0.187 0.553 0.107
Se 2i 0.135 0.106 0.218
Se 2i 0.859 0.888 0.273
O 2i 0.410 0.367 0.984
O 2i 0.063 0.440 0.134
O 2i 0.607 0.408 0.287
O 2i 0.722 0.274 0.047
O 2i 0.250 0.228 0.197
O 2i 0.920 0.305 0.338
O 2i 0.064 0.684 0.152
O 2i 0.741 0.768 0.293
O 2i 0.299 0.712 0.451
O 2i 0.383 0.591 0.209
O 2i 0.935 0.549 0.355
O 2i 0.632 0.647 0.530
O 2i 0.728 0.017 0.823
O 2i 0.401 0.122 0.969
O 2i 0.946 0.066 0.111
O 2i 0.051 0.931 0.378
O 2i 0.599 0.884 0.532
O 2i 0.274 0.986 0.682
Ba has 9 O at 2.71–3.04 Å; Sr has 7 or 9 O at 2.56–3.07 Å (uncounted ones from 3.12); Pb has 7 O at 2.50–2.86 Å; Se has 3 O at 1.68–1.71 Å.
Volume 16.11 Å³/atom. Energy +0.6 meV/atom.
By those neighbours, the Ba polyhedra share corners and edges with one another and form sheets; the Sr polyhedra share edges with one another and form chains; the Pb polyhedra share edges with one another and form isolated groups; no two Se share an anion. All the bonds between cations and anions together form a three-dimensional network.

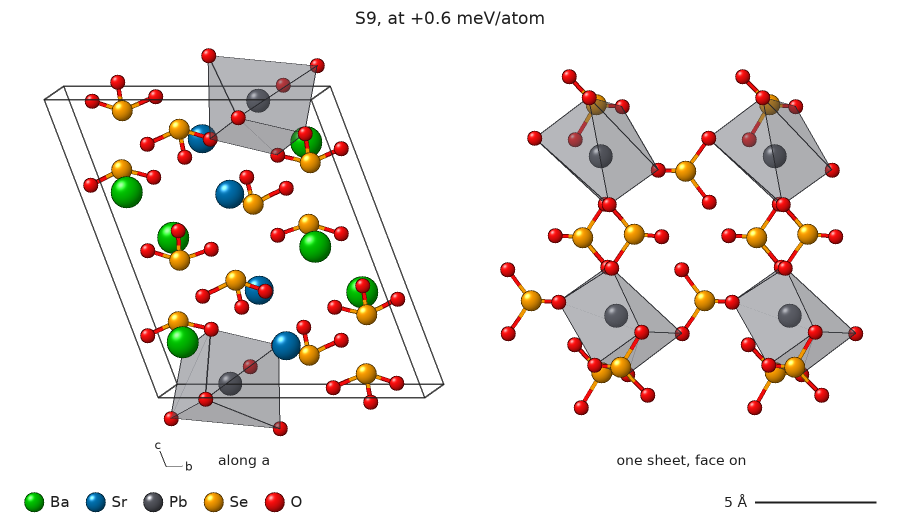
S9, at +0.6 meV/atom, seen along a (left) and as one sheet, face on (right), with its conventional cell outlined. Polyhedra are drawn round Pb, and the bonds of Ba and Sr are left out.

S10, with 60 atoms in the cell that was calculated:
P1; a 8.690, b 8.837, c 13.643, α 107.0, β 103.2, γ 93.6
Ba 0.981 0.274 0.201
Ba 0.022 0.728 0.466
Ba 0.483 0.771 0.374
Ba 0.025 0.735 0.127
Ba 0.523 0.233 0.295
Ba 0.983 0.269 0.542
Sr 0.478 0.778 0.037
Sr 0.525 0.224 0.958
Sr 0.972 0.275 0.873
Sr 0.027 0.716 0.795
Pb 0.465 0.778 0.714
Pb 0.538 0.229 0.629
Se 0.704 0.553 0.201
Se 0.298 0.454 0.467
Se 0.212 0.049 0.377
Se 0.298 0.458 0.122
Se 0.212 0.053 0.034
Se 0.794 0.956 0.293
Se 0.207 0.041 0.710
Se 0.791 0.955 0.958
Se 0.707 0.542 0.869
Se 0.801 0.957 0.637
Se 0.704 0.544 0.546
Se 0.306 0.457 0.800
O 0.099 0.419 0.414
O 0.664 0.351 0.160
O 0.904 0.583 0.252
O 0.335 0.655 0.502
O 0.315 0.442 0.245
O 0.688 0.559 0.423
O 0.098 0.422 0.071
O 0.174 0.848 0.344
O 0.413 0.084 0.428
O 0.335 0.659 0.150
O 0.810 0.933 0.414
O 0.689 0.593 0.086
O 0.595 0.920 0.240
O 0.171 0.851 0.994
O 0.413 0.078 0.080
O 0.831 0.157 0.325
O 0.816 0.943 0.082
O 0.195 0.072 0.256
O 0.589 0.921 0.913
O 0.179 0.840 0.688
O 0.408 0.077 0.757
O 0.826 0.155 0.982
O 0.841 0.933 0.758
O 0.192 0.096 0.920
O 0.600 0.922 0.592
O 0.676 0.343 0.848
O 0.909 0.579 0.913
O 0.830 0.160 0.668
O 0.350 0.444 0.924
O 0.177 0.048 0.585
O 0.105 0.418 0.761
O 0.669 0.342 0.517
O 0.905 0.580 0.597
O 0.331 0.660 0.827
O 0.313 0.421 0.584
O 0.678 0.553 0.745
Ba has 9 O at 2.73–3.06 Å; Sr has 7 to 9 O at 2.55–3.05 Å (uncounted ones from 3.11); Pb has 7 or 8 O at 2.49–2.87 Å; Se has 3 O at 1.68–1.71 Å.
Volume 16.10 Å³/atom. Energy +0.7 meV/atom.
By those neighbours, the Ba polyhedra share corners and edges with one another and form sheets; the Sr polyhedra share corners and edges with one another and form sheets; the Pb polyhedra share corners and edges with one another and form chains; no two Se share an anion. All the bonds between cations and anions together form a three-dimensional network.

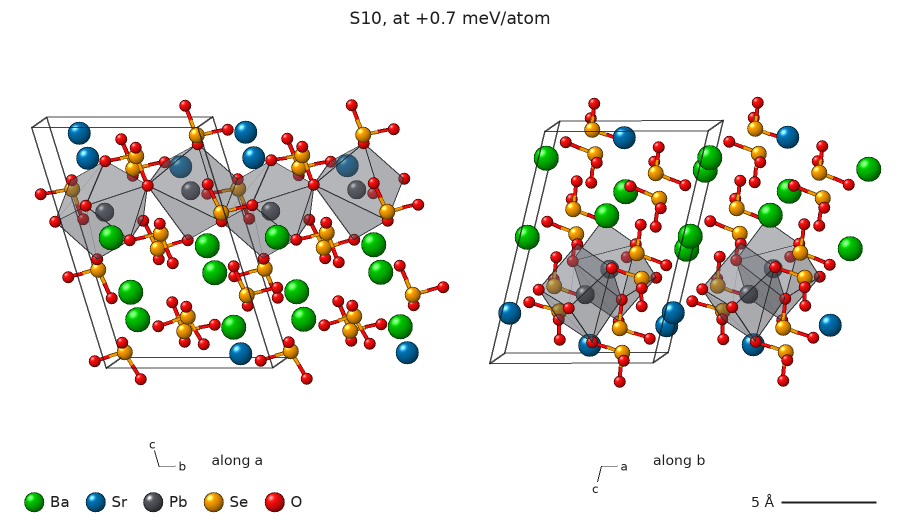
S10, at +0.7 meV/atom, seen along a (left) and along b (right), with its conventional cell outlined. Polyhedra are drawn round Pb, and the bonds of Ba and Sr are left out.

S11, with 60 atoms in the cell that was calculated:
P1; a 8.684, b 8.844, c 13.635, α 107.0, β 103.2, γ 93.6
Ba 0.978 0.275 0.201
Ba 0.021 0.728 0.466
Ba 0.479 0.768 0.371
Ba 0.021 0.734 0.126
Ba 0.519 0.231 0.293
Ba 0.977 0.269 0.542
Sr 0.473 0.774 0.034
Sr 0.477 0.777 0.708
Sr 0.523 0.224 0.629
Sr 0.033 0.730 0.795
Pb 0.528 0.223 0.953
Pb 0.967 0.286 0.873
Se 0.702 0.553 0.201
Se 0.297 0.449 0.466
Se 0.207 0.046 0.374
Se 0.294 0.454 0.120
Se 0.206 0.042 0.030
Se 0.792 0.955 0.292
Se 0.211 0.047 0.710
Se 0.795 0.960 0.958
Se 0.695 0.545 0.867
Se 0.788 0.949 0.633
Se 0.704 0.544 0.545
Se 0.299 0.462 0.799
O 0.096 0.420 0.415
O 0.663 0.352 0.163
O 0.903 0.583 0.252
O 0.337 0.650 0.505
O 0.310 0.437 0.242
O 0.688 0.560 0.422
O 0.091 0.423 0.071
O 0.171 0.846 0.343
O 0.407 0.083 0.426
O 0.334 0.654 0.150
O 0.807 0.932 0.413
O 0.688 0.593 0.085
O 0.592 0.918 0.239
O 0.172 0.840 0.999
O 0.407 0.074 0.076
O 0.828 0.156 0.324
O 0.822 0.952 0.082
O 0.191 0.069 0.253
O 0.594 0.914 0.911
O 0.177 0.847 0.684
O 0.414 0.081 0.755
O 0.817 0.161 0.980
O 0.808 0.907 0.748
O 0.173 0.063 0.908
O 0.588 0.921 0.586
O 0.672 0.343 0.843
O 0.897 0.585 0.906
O 0.825 0.152 0.671
O 0.338 0.453 0.924
O 0.187 0.060 0.586
O 0.097 0.429 0.758
O 0.666 0.344 0.517
O 0.904 0.581 0.597
O 0.332 0.662 0.822
O 0.313 0.410 0.581
O 0.650 0.554 0.743
Ba has 9 O at 2.73–3.05 Å; Sr has 8 or 9 O at 2.57–3.01 Å; Pb has 7 O at 2.55–2.82 Å; Se has 3 O at 1.68–1.71 Å.
Volume 16.09 Å³/atom. Energy +0.7 meV/atom.
By those neighbours, the Ba polyhedra share corners and edges with one another and form sheets; the Sr polyhedra share corners and edges with one another and form sheets; the Pb polyhedra share edges with one another and form isolated groups; no two Se share an anion. All the bonds between cations and anions together form a three-dimensional network.

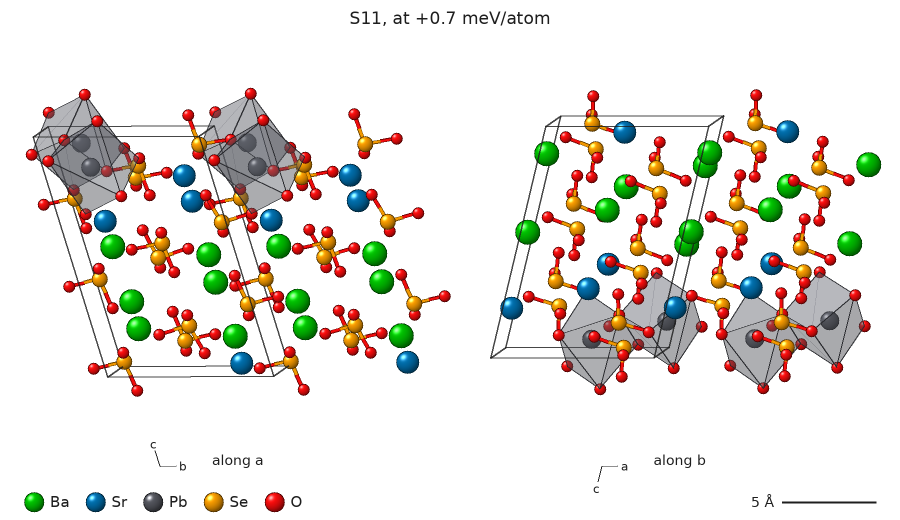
S11, at +0.7 meV/atom, seen along a (left) and along b (right), with its conventional cell outlined. Polyhedra are drawn round Pb, and the bonds of Ba and Sr are left out.

S12, with 60 atoms in the cell that was calculated:
P21; a 9.104, b 5.538, c 19.184, α 90.0, β 93.9, γ 90.0
Ba 2a 0.974 0.254 0.409
Ba 2a 0.688 0.757 0.761
Ba 2a 0.309 0.255 0.743
Sr 2a 0.353 0.750 0.424
Sr 2a 0.351 0.748 0.925
Pb 2a 0.991 0.251 0.912
Se 2a 0.582 0.261 0.382
Se 2a 0.743 0.753 0.457
Se 2a 0.912 0.254 0.712
Se 2a 0.080 0.752 0.793
Se 2a 0.581 0.265 0.884
Se 2a 0.754 0.754 0.957
O 2a 0.160 0.520 0.335
O 2a 0.812 0.251 0.783
O 2a 0.186 0.491 0.497
O 2a 0.505 0.019 0.340
O 2a 0.509 0.776 0.545
O 2a 0.815 0.517 0.504
O 2a 0.839 0.489 0.666
O 2a 0.495 0.993 0.665
O 2a 0.183 0.752 0.723
O 2a 0.151 0.252 0.613
O 2a 0.154 0.517 0.840
O 2a 0.175 0.490 0.995
O 2a 0.501 0.021 0.844
O 2a 0.509 0.788 0.042
O 2a 0.826 0.522 0.007
O 2a 0.846 0.489 0.161
O 2a 0.498 0.995 0.164
O 2a 0.143 0.252 0.112
Ba has 9 O at 2.72–3.04 Å; Sr has 8 O at 2.58–2.96 Å; Pb has 9 O at 2.55–3.05 Å; Se has 3 O at 1.68–1.70 Å.
Volume 16.08 Å³/atom. Energy +0.7 meV/atom.
By those neighbours, the Ba polyhedra share corners and edges with one another and form sheets; the Sr polyhedra share corners with one another and form chains; the Pb polyhedra share corners and edges with one another and form chains; no two Se share an anion. All the bonds between cations and anions together form a three-dimensional network.

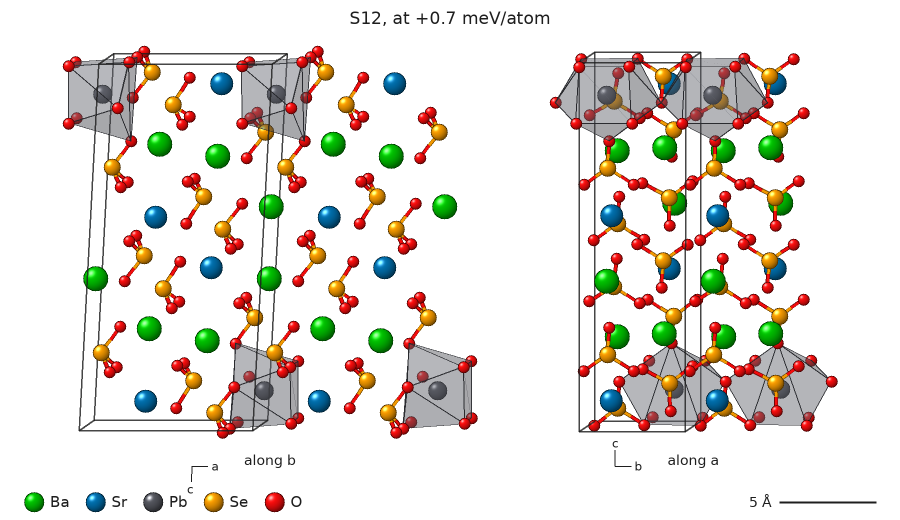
S12, at +0.7 meV/atom, seen along b (left) and along a (right), with its conventional cell outlined. Polyhedra are drawn round Pb, and the bonds of Ba and Sr are left out.

S13, with 60 atoms in the cell that was calculated:
P1; a 9.592, b 10.654, c 10.660, α 62.7, β 86.7, γ 86.7
Ba 0.817 0.385 0.637
Ba 0.853 0.445 0.197
Ba 0.155 0.555 0.805
Ba 0.815 0.886 0.137
Ba 0.851 0.946 0.698
Ba 0.512 0.779 0.527
Sr 0.486 0.722 0.964
Sr 0.182 0.615 0.364
Sr 0.483 0.218 0.466
Sr 0.184 0.121 0.861
Pb 0.514 0.287 0.039
Pb 0.154 0.046 0.292
Se 0.915 0.247 0.002
Se 0.753 0.580 0.835
Se 0.568 0.577 0.335
Se 0.423 0.414 0.664
Se 0.251 0.415 0.167
Se 0.100 0.747 0.006
Se 0.915 0.754 0.496
Se 0.752 0.087 0.330
Se 0.569 0.079 0.838
Se 0.417 0.919 0.164
Se 0.245 0.920 0.667
Se 0.099 0.246 0.503
O 0.004 0.670 0.160
O 0.112 0.371 0.108
O 0.650 0.660 0.175
O 0.662 0.735 0.756
O 0.011 0.094 0.084
O 0.562 0.475 0.708
O 0.657 0.498 0.989
O 0.774 0.193 0.955
O 0.351 0.497 0.016
O 0.325 0.566 0.580
O 0.664 0.423 0.412
O 0.247 0.781 0.062
O 0.333 0.332 0.820
O 0.421 0.522 0.300
O 0.007 0.326 0.847
O 0.018 0.908 0.924
O 0.345 0.261 0.246
O 0.894 0.628 0.889
O 0.005 0.170 0.658
O 0.106 0.861 0.622
O 0.651 0.161 0.677
O 0.655 0.240 0.249
O 0.004 0.598 0.576
O 0.556 0.966 0.221
O 0.662 0.008 0.486
O 0.774 0.708 0.441
O 0.337 0.001 0.513
O 0.319 0.071 0.087
O 0.663 0.924 0.913
O 0.246 0.283 0.557
O 0.320 0.835 0.317
O 0.421 0.025 0.802
O 0.012 0.835 0.343
O 0.016 0.407 0.422
O 0.340 0.767 0.753
O 0.894 0.142 0.375
Ba has 9 O at 2.72–3.12 Å; Sr has 8 O at 2.55–2.93 Å; Pb has 7 O at 2.51–2.89 Å; Se has 3 O at 1.68–1.70 Å.
Volume 16.10 Å³/atom. Energy +0.7 meV/atom.
By those neighbours, the Ba polyhedra share corners and edges with one another and form a three-dimensional network; the Sr polyhedra share corners with one another and form chains; the Pb polyhedra share edges with one another and form isolated groups; no two Se share an anion. All the bonds between cations and anions together form a three-dimensional network.

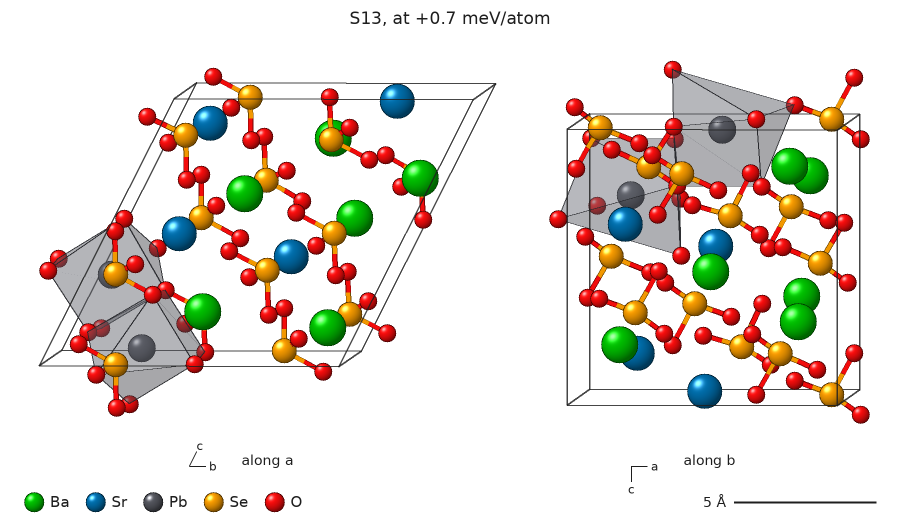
S13, at +0.7 meV/atom, seen along a (left) and along b (right), with its conventional cell outlined. Polyhedra are drawn round Pb, and the bonds of Ba and Sr are left out.

S14, with 60 atoms in the cell that was calculated:
P1; a 9.596, b 10.652, c 10.654, α 62.7, β 86.7, γ 86.7
Ba 0.819 0.384 0.638
Ba 0.855 0.445 0.199
Ba 0.157 0.553 0.807
Ba 0.817 0.886 0.138
Ba 0.853 0.946 0.699
Ba 0.514 0.777 0.530
Sr 0.487 0.718 0.969
Sr 0.184 0.612 0.368
Sr 0.485 0.213 0.472
Sr 0.186 0.117 0.865
Pb 0.516 0.286 0.042
Pb 0.155 0.045 0.295
Se 0.917 0.246 0.004
Se 0.754 0.578 0.838
Se 0.570 0.581 0.332
Se 0.425 0.412 0.666
Se 0.253 0.413 0.170
Se 0.101 0.751 0.004
Se 0.917 0.752 0.499
Se 0.754 0.085 0.333
Se 0.571 0.082 0.836
Se 0.419 0.917 0.167
Se 0.247 0.918 0.671
Se 0.101 0.249 0.500
O 0.013 0.670 0.161
O 0.114 0.367 0.113
O 0.660 0.661 0.175
O 0.665 0.734 0.758
O 0.014 0.092 0.086
O 0.564 0.472 0.711
O 0.658 0.497 0.991
O 0.776 0.191 0.958
O 0.351 0.496 0.018
O 0.329 0.565 0.581
O 0.658 0.423 0.413
O 0.248 0.796 0.048
O 0.334 0.331 0.822
O 0.423 0.538 0.285
O 0.008 0.325 0.849
O 0.012 0.908 0.924
O 0.349 0.260 0.248
O 0.896 0.625 0.893
O 0.013 0.170 0.659
O 0.108 0.858 0.625
O 0.660 0.161 0.678
O 0.658 0.238 0.251
O 0.007 0.597 0.579
O 0.558 0.963 0.224
O 0.663 0.006 0.488
O 0.776 0.706 0.444
O 0.338 0.000 0.515
O 0.323 0.071 0.089
O 0.659 0.924 0.914
O 0.248 0.295 0.545
O 0.320 0.834 0.319
O 0.424 0.038 0.789
O 0.013 0.834 0.346
O 0.012 0.407 0.422
O 0.343 0.766 0.755
O 0.895 0.139 0.379
Ba has 9 O at 2.74–3.10 Å; Sr has 8 or 9 O at 2.56–3.10 Å (uncounted ones from 3.09); Pb has 7 O at 2.51–2.89 Å; Se has 3 O at 1.68–1.70 Å.
Volume 16.09 Å³/atom. Energy +0.8 meV/atom.
By those neighbours, the Ba polyhedra share corners and edges with one another and form a three-dimensional network; the Sr polyhedra share corners and edges with one another and form chains; the Pb polyhedra share edges with one another and form isolated groups; no two Se share an anion. All the bonds between cations and anions together form a three-dimensional network.

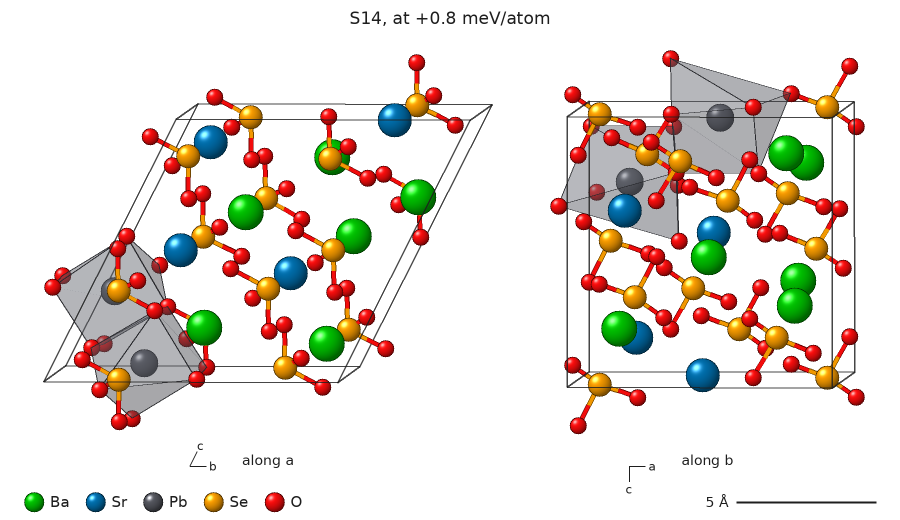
S14, at +0.8 meV/atom, seen along a (left) and along b (right), with its conventional cell outlined. Polyhedra are drawn round Pb, and the bonds of Ba and Sr are left out.

S15, with 60 atoms in the cell that was calculated:
P21; a 9.099, b 5.534, c 19.194, α 90.0, β 93.9, γ 90.0
Ba 2a 0.974 0.255 0.409
Ba 2a 0.688 0.754 0.761
Ba 2a 0.309 0.256 0.743
Sr 2a 0.353 0.752 0.424
Sr 2a 0.351 0.757 0.925
Pb 2a 0.991 0.256 0.912
Se 2a 0.582 0.258 0.382
Se 2a 0.743 0.754 0.457
Se 2a 0.912 0.254 0.712
Se 2a 0.080 0.756 0.793
Se 2a 0.581 0.253 0.884
Se 2a 0.753 0.755 0.957
O 2a 0.161 0.520 0.335
O 2a 0.811 0.255 0.783
O 2a 0.186 0.492 0.497
O 2a 0.505 0.018 0.338
O 2a 0.509 0.766 0.545
O 2a 0.815 0.518 0.504
O 2a 0.839 0.488 0.665
O 2a 0.494 0.993 0.664
O 2a 0.182 0.755 0.723
O 2a 0.151 0.254 0.613
O 2a 0.154 0.520 0.840
O 2a 0.175 0.489 0.994
O 2a 0.502 0.017 0.839
O 2a 0.510 0.749 0.042
O 2a 0.825 0.521 0.006
O 2a 0.846 0.492 0.161
O 2a 0.499 0.992 0.160
O 2a 0.143 0.255 0.112
Ba has 9 O at 2.72–3.02 Å; Sr has 8 O at 2.58–3.05 Å (uncounted ones from 3.13); Pb has 9 O at 2.55–3.05 Å; Se has 3 O at 1.68–1.70 Å.
Volume 16.07 Å³/atom. Energy +0.8 meV/atom.
By those neighbours, the Ba polyhedra share corners and edges with one another and form sheets; the Sr polyhedra share corners with one another and form chains; the Pb polyhedra share corners and edges with one another and form chains; no two Se share an anion. All the bonds between cations and anions together form a three-dimensional network.

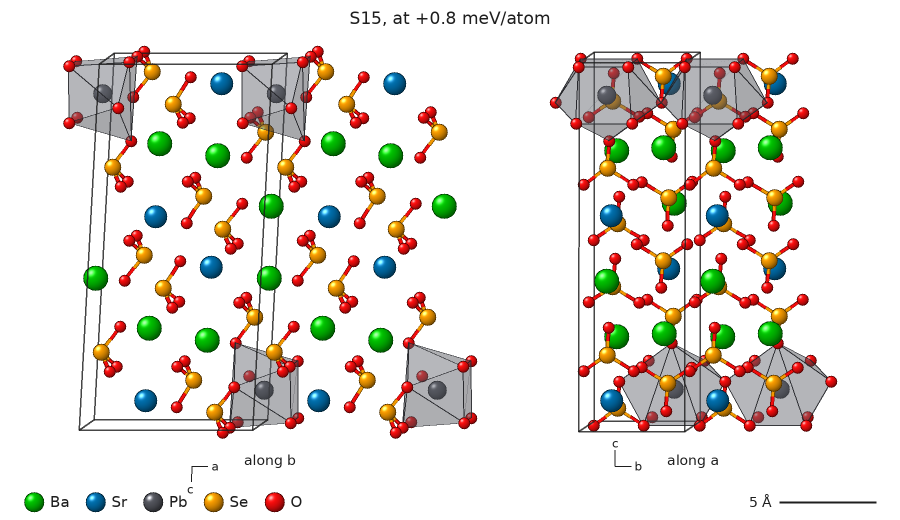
S15, at +0.8 meV/atom, seen along b (left) and along a (right), with its conventional cell outlined. Polyhedra are drawn round Pb, and the bonds of Ba and Sr are left out.

S16, with 60 atoms in the cell that was calculated:
P1; a 10.648, b 10.664, c 11.079, α 102.2, β 108.0, γ 117.3
Ba 0.771 0.799 0.820
Ba 0.269 0.960 0.480
Ba 0.228 0.539 0.517
Ba 0.225 0.199 0.179
Ba 0.772 0.462 0.483
Ba 0.729 0.040 0.518
Sr 0.270 0.620 0.150
Sr 0.221 0.868 0.848
Sr 0.772 0.127 0.151
Sr 0.722 0.372 0.850
Pb 0.719 0.714 0.178
Pb 0.277 0.283 0.820
Se 0.953 0.537 0.235
Se 0.042 0.789 0.087
Se 0.456 0.707 0.916
Se 0.550 0.971 0.765
Se 0.958 0.875 0.580
Se 0.544 0.628 0.417
Se 0.455 0.036 0.234
Se 0.541 0.291 0.084
Se 0.953 0.208 0.912
Se 0.053 0.469 0.765
Se 0.452 0.370 0.582
Se 0.038 0.123 0.419
O 0.344 0.502 0.327
O 0.942 0.757 0.440
O 0.154 0.336 0.002
O 0.573 0.400 0.992
O 0.913 0.420 0.319
O 0.586 0.098 0.911
O 0.339 0.160 0.983
O 0.931 0.424 0.087
O 0.159 0.005 0.676
O 0.580 0.078 0.670
O 0.916 0.104 0.008
O 0.567 0.752 0.559
O 0.348 0.846 0.681
O 0.444 0.593 0.775
O 0.155 0.659 0.327
O 0.577 0.733 0.322
O 0.925 0.766 0.672
O 0.063 0.916 0.225
O 0.837 0.993 0.322
O 0.428 0.245 0.440
O 0.657 0.838 0.013
O 0.083 0.895 0.994
O 0.414 0.916 0.315
O 0.092 0.598 0.913
O 0.842 0.661 0.994
O 0.439 0.930 0.087
O 0.653 0.495 0.671
O 0.082 0.577 0.671
O 0.427 0.602 0.012
O 0.053 0.240 0.560
O 0.850 0.348 0.684
O 0.931 0.080 0.773
O 0.657 0.161 0.330
O 0.072 0.233 0.328
O 0.420 0.265 0.678
O 0.551 0.403 0.225
Ba has 9 O at 2.72–3.12 Å; Sr has 8 O at 2.56–2.97 Å; Pb has 7 O at 2.50–2.91 Å; Se has 3 O at 1.68–1.71 Å.
Volume 16.10 Å³/atom. Energy +0.8 meV/atom.
By those neighbours, the Ba polyhedra share corners and edges with one another and form a three-dimensional network; the Sr polyhedra share corners with one another and form chains; the Pb polyhedra share edges with one another and form isolated groups; no two Se share an anion. All the bonds between cations and anions together form a three-dimensional network.

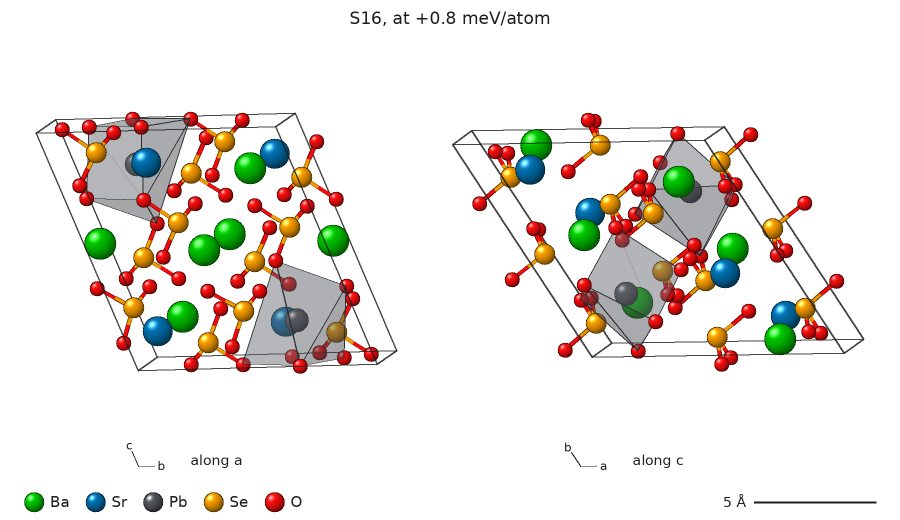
S16, at +0.8 meV/atom, seen along a (left) and along c (right), with its conventional cell outlined. Polyhedra are drawn round Pb, and the bonds of Ba and Sr are left out.

S17, with 60 atoms in the cell that was calculated:
P1; a 6.673, b 11.984, c 13.328, α 109.4, β 101.6, γ 96.5
Ba 0.055 0.873 0.347
Ba 0.553 0.375 0.842
Ba 0.284 0.126 0.991
Ba 0.451 0.625 0.160
Ba 0.889 0.374 0.184
Ba 0.115 0.625 0.817
Sr 0.797 0.623 0.492
Sr 0.205 0.369 0.510
Sr 0.953 0.124 0.657
Sr 0.382 0.878 0.678
Pb 0.641 0.119 0.328
Pb 0.697 0.874 0.004
Se 0.597 0.881 0.443
Se 0.244 0.624 0.406
Se 0.758 0.366 0.596
Se 0.398 0.126 0.566
Se 0.934 0.876 0.765
Se 0.070 0.121 0.234
Se 0.094 0.375 0.934
Se 0.743 0.122 0.898
Se 0.273 0.875 0.101
Se 0.904 0.625 0.063
Se 0.431 0.378 0.280
Se 0.582 0.634 0.729
O 0.665 0.126 0.771
O 0.237 0.009 0.571
O 0.691 0.760 0.378
O 0.158 0.743 0.483
O 0.100 0.995 0.766
O 0.675 0.899 0.576
O 0.313 0.117 0.435
O 0.891 0.007 0.231
O 0.854 0.250 0.521
O 0.299 0.244 0.636
O 0.767 0.996 0.440
O 0.355 0.867 0.227
O 0.518 0.652 0.607
O 0.571 0.002 0.890
O 0.022 0.760 0.685
O 0.989 0.239 0.317
O 0.448 0.991 0.104
O 0.501 0.385 0.411
O 0.149 0.622 0.277
O 0.741 0.507 0.065
O 0.176 0.255 0.855
O 0.653 0.239 0.974
O 0.605 0.496 0.284
O 0.186 0.373 0.061
O 0.815 0.618 0.933
O 0.408 0.510 0.711
O 0.363 0.759 0.021
O 0.814 0.744 0.137
O 0.263 0.492 0.936
O 0.853 0.367 0.724
O 0.985 0.130 0.109
O 0.077 0.508 0.409
O 0.521 0.259 0.208
O 0.487 0.747 0.808
O 0.920 0.486 0.597
O 0.026 0.874 0.893
Ba has 9 O at 2.72–3.08 Å; Sr has 7 to 9 O at 2.55–3.05 Å (uncounted ones from 3.06); Pb has 7 O at 2.52–2.90 Å; Se has 3 O at 1.68–1.70 Å.
Volume 16.10 Å³/atom. Energy +0.8 meV/atom.
By those neighbours, the Ba polyhedra share corners and edges with one another and form sheets; the Sr polyhedra share corners and edges with one another and form sheets; the Pb polyhedra share edges with one another and form isolated groups; no two Se share an anion. All the bonds between cations and anions together form a three-dimensional network.

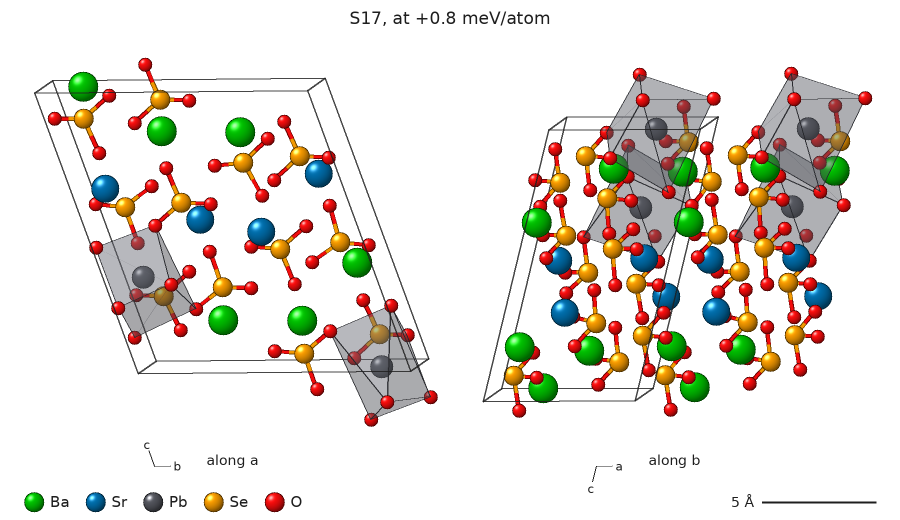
S17, at +0.8 meV/atom, seen along a (left) and along b (right), with its conventional cell outlined. Polyhedra are drawn round Pb, and the bonds of Ba and Sr are left out.

S1328, with 60 atoms in the cell that was calculated:
P1; a 7.229, b 10.575, c 13.816, α 71.7, β 77.6, γ 81.9
Ba 0.061 0.367 0.394
Ba 0.132 0.371 0.894
Ba 0.548 0.305 0.113
Ba 0.465 0.715 0.393
Ba 0.884 0.626 0.609
Ba 0.881 0.629 0.104
Sr 0.772 0.037 0.910
Sr 0.218 0.966 0.595
Sr 0.231 0.964 0.095
Sr 0.459 0.708 0.894
Pb 0.755 0.036 0.412
Pb 0.558 0.280 0.627
Se 0.293 0.054 0.329
Se 0.697 0.954 0.174
Se 0.691 0.944 0.677
Se 0.304 0.047 0.829
Se 0.642 0.386 0.834
Se 0.026 0.270 0.672
Se 0.035 0.282 0.162
Se 0.569 0.381 0.362
Se 0.975 0.726 0.334
Se 0.376 0.622 0.161
Se 0.375 0.610 0.669
Se 0.979 0.727 0.829
O 0.223 0.932 0.295
O 0.765 0.072 0.705
O 0.559 0.043 0.086
O 0.537 0.547 0.583
O 0.225 0.929 0.793
O 0.774 0.076 0.207
O 0.433 0.963 0.417
O 0.537 0.575 0.068
O 0.444 0.954 0.914
O 0.474 0.453 0.913
O 0.712 0.279 0.443
O 0.549 0.027 0.591
O 0.520 0.274 0.813
O 0.912 0.379 0.070
O 0.861 0.364 0.599
O 0.887 0.907 0.094
O 0.432 0.276 0.347
O 0.130 0.394 0.687
O 0.778 0.282 0.915
O 0.881 0.899 0.597
O 0.717 0.416 0.249
O 0.810 0.790 0.419
O 0.806 0.792 0.908
O 0.211 0.211 0.088
O 0.846 0.617 0.316
O 0.504 0.709 0.697
O 0.223 0.724 0.089
O 0.183 0.216 0.582
O 0.866 0.607 0.813
O 0.489 0.733 0.188
O 0.117 0.620 0.413
O 0.154 0.397 0.182
O 0.126 0.634 0.909
O 0.102 0.096 0.412
O 0.117 0.093 0.911
O 0.238 0.720 0.590
Ba has 8 to 10 O at 2.63–3.09 Å; Sr has 7 or 8 O at 2.52–3.01 Å (uncounted ones from 3.08); Pb has 5 or 7 O at 2.39–2.78 Å (uncounted ones from 2.88); Se has 3 O at 1.66–1.72 Å.
Volume 16.27 Å³/atom. Energy +13.4 meV/atom.
By those neighbours, the Ba polyhedra share corners, edges and faces with one another and form sheets; the Sr polyhedra share corners and edges with one another and form chains; the Pb polyhedra share corners with one another and form isolated groups; no two Se share an anion. All the bonds between cations and anions together form a three-dimensional network.

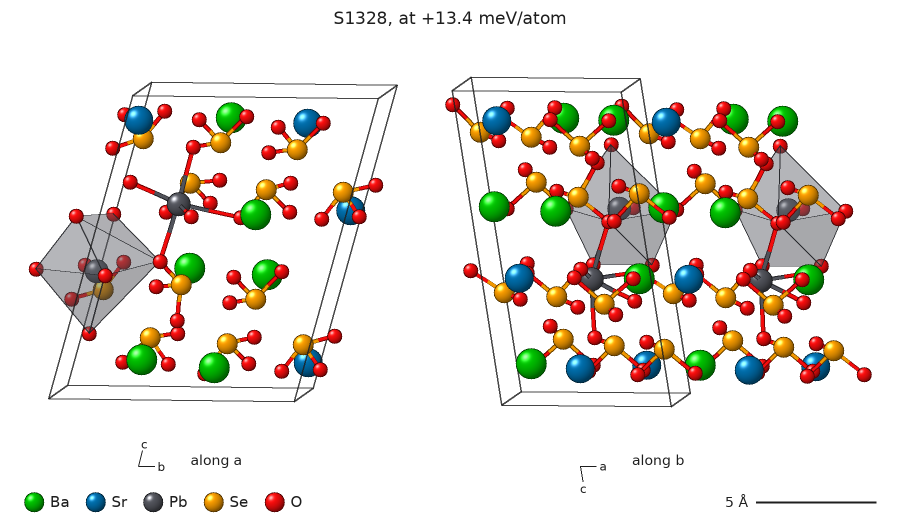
S1328, at +13.4 meV/atom, seen along a (left) and along b (right), with its conventional cell outlined. Polyhedra are drawn round Pb where four to nine neighbours enclose it, and the bonds of Ba and Sr are left out.

S1343, with 60 atoms in the cell that was calculated:
P1; a 5.562, b 9.152, c 19.180, α 92.8, β 90.1, γ 90.3
Ba 0.241 0.984 0.411
Ba 0.742 0.029 0.594
Ba 0.740 0.683 0.763
Ba 0.241 0.308 0.746
Ba 0.738 0.705 0.263
Ba 0.236 0.331 0.242
Sr 0.747 0.359 0.426
Sr 0.245 0.651 0.579
Sr 0.753 0.342 0.935
Sr 0.244 0.618 0.077
Pb 0.234 0.980 0.905
Pb 0.741 0.979 0.083
Se 0.232 0.591 0.386
Se 0.742 0.752 0.461
Se 0.243 0.260 0.546
Se 0.733 0.420 0.621
Se 0.243 0.913 0.714
Se 0.740 0.075 0.795
Se 0.233 0.570 0.886
Se 0.746 0.737 0.959
Se 0.245 0.161 0.053
Se 0.735 0.431 0.128
Se 0.242 0.927 0.205
Se 0.740 0.098 0.291
O 0.974 0.170 0.337
O 0.245 0.814 0.786
O 0.005 0.191 0.500
O 0.504 0.820 0.506
O 0.473 0.515 0.346
O 0.716 0.512 0.547
O 0.977 0.821 0.508
O 0.211 0.500 0.460
O 0.007 0.840 0.669
O 0.503 0.495 0.668
O 0.477 0.191 0.499
O 0.744 0.180 0.725
O 0.975 0.496 0.662
O 0.244 0.153 0.616
O 0.001 0.516 0.339
O 0.507 0.172 0.336
O 0.474 0.839 0.668
O 0.744 0.861 0.391
O 0.978 0.146 0.842
O 0.245 0.839 0.280
O 0.010 0.150 0.995
O 0.511 0.808 0.006
O 0.477 0.493 0.847
O 0.722 0.511 0.050
O 0.973 0.807 0.011
O 0.207 0.478 0.959
O 0.003 0.850 0.163
O 0.509 0.517 0.173
O 0.477 0.160 0.996
O 0.744 0.196 0.219
O 0.966 0.521 0.170
O 0.233 0.325 0.093
O 0.004 0.495 0.838
O 0.507 0.148 0.841
O 0.469 0.844 0.160
O 0.759 0.843 0.890
Ba has 9 O at 2.67–3.12 Å; Sr has 8 or 9 O at 2.55–2.97 Å; Pb has 6 O at 2.43–2.92 Å (uncounted ones from 2.98); Se has 3 O at 1.65–1.71 Å.
Volume 16.25 Å³/atom. Energy +14.8 meV/atom.
By those neighbours, the Ba polyhedra share corners and edges with one another and form sheets; the Sr polyhedra share corners with one another and form chains; the Pb polyhedra share corners with one another and form chains; no two Se share an anion. All the bonds between cations and anions together form a three-dimensional network.

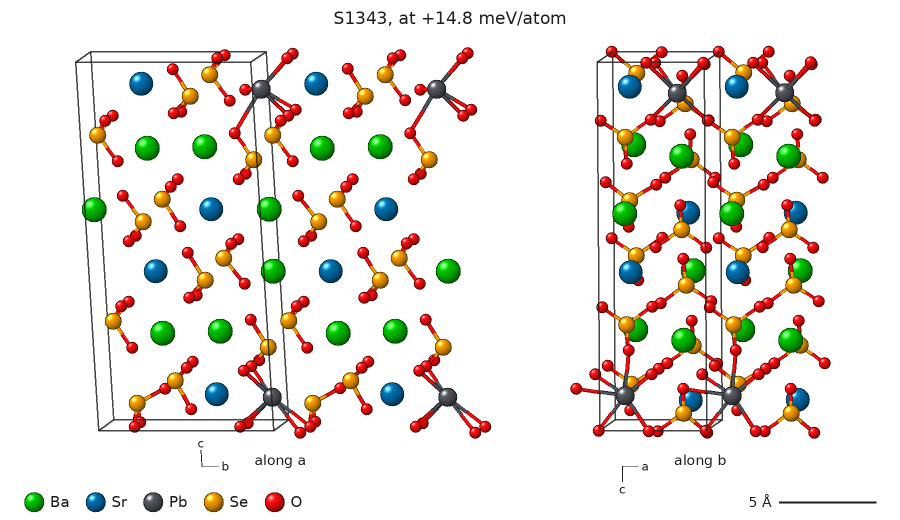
S1343, at +14.8 meV/atom, seen along a (left) and along b (right), with its conventional cell outlined. The bonds of Ba and Sr are left out.

S1347, with 60 atoms in the cell that was calculated:
P1; a 8.758, b 9.594, c 12.905, α 102.9, β 97.5, γ 108.9
Ba 0.611 0.822 0.931
Ba 0.280 0.322 0.759
Ba 0.391 0.163 0.070
Ba 0.609 0.299 0.436
Ba 0.275 0.828 0.267
Ba 0.418 0.681 0.568
Sr 0.067 0.668 0.910
Sr 0.942 0.318 0.090
Sr 0.076 0.187 0.407
Sr 0.957 0.815 0.611
Pb 0.735 0.637 0.234
Pb 0.764 0.166 0.743
Se 0.322 0.528 0.043
Se 0.349 0.461 0.292
Se 0.996 0.532 0.376
Se 0.009 0.461 0.628
Se 0.677 0.526 0.711
Se 0.683 0.456 0.955
Se 0.304 0.026 0.539
Se 0.342 0.961 0.793
Se 0.009 0.028 0.880
Se 0.990 0.962 0.133
Se 0.661 0.028 0.206
Se 0.722 0.963 0.464
O 0.508 0.413 0.253
O 0.332 0.581 0.927
O 0.168 0.581 0.081
O 0.323 0.894 0.903
O 0.097 0.653 0.685
O 0.578 0.333 0.659
O 0.139 0.905 0.085
O 0.985 0.567 0.252
O 0.857 0.085 0.920
O 0.001 0.401 0.743
O 0.787 0.647 0.996
O 0.224 0.335 0.995
O 0.831 0.391 0.917
O 0.687 0.096 0.096
O 0.524 0.583 0.749
O 0.677 0.414 0.077
O 0.428 0.152 0.852
O 0.901 0.340 0.340
O 0.501 0.916 0.754
O 0.304 0.088 0.426
O 0.142 0.069 0.577
O 0.335 0.401 0.405
O 0.087 0.156 0.178
O 0.560 0.838 0.148
O 0.166 0.419 0.584
O 0.012 0.081 0.764
O 0.851 0.598 0.418
O 0.988 0.914 0.251
O 0.840 0.152 0.510
O 0.213 0.832 0.493
O 0.537 0.974 0.436
O 0.694 0.583 0.597
O 0.506 0.085 0.241
O 0.721 0.906 0.579
O 0.438 0.652 0.345
O 0.915 0.835 0.829
Ba has 8 to 10 O at 2.67–3.16 Å; Sr has 8 or 9 O at 2.48–2.92 Å; Pb has 5 or 7 O at 2.46–2.90 Å; Se has 3 O at 1.66–1.71 Å.
Volume 16.26 Å³/atom. Energy +15.1 meV/atom.
By those neighbours, the Ba polyhedra share corners, edges and faces with one another and form sheets; the Sr polyhedra share corners and edges with one another and form chains; no two Pb share an anion; no two Se share an anion. All the bonds between cations and anions together form a three-dimensional network.

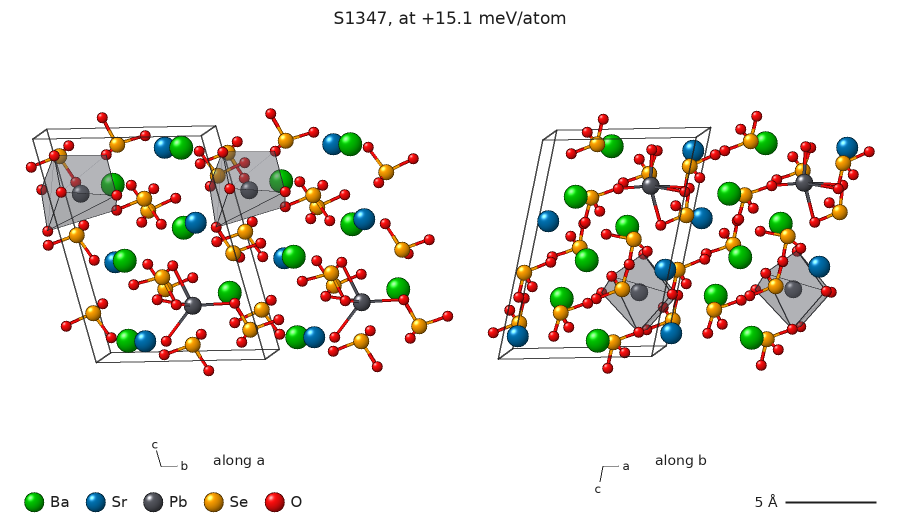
S1347, at +15.1 meV/atom, seen along a (left) and along b (right), with its conventional cell outlined. Polyhedra are drawn round Pb where four to nine neighbours enclose it, and the bonds of Ba and Sr are left out.

The lowest state's formation energy from the elements is -1.970 eV per atom. It lies at +2.8 meV/atom against the lowest mixture of the competing phases that were tried. At 0 K in this potential, Ba3Sr2PbSe6O18 is unstable against decomposition into PbSeO3, SrSeO3 and BaSeO3. In this potential, at 100, 200, 300, 450 and 600 K Ba3Sr2PbSe6O18 is within 5 meV/atom of BaSeO3, PbSeO3 and SrSeO3, which is taken as too close to call; at 750 and 900 K it would not split into BaSeO3, PbSeO3 and SrSeO3.
